# Growing a film: the amorphous limit and substrates: GeRh8Au3, polymorph F2-3

GeRh8Au3 is treated as an alloy, with no charges.

Five copies of S1, of 96 atoms each, were melted in the learned potential at 2500 K, which is superheated and no melting point, and held there for 8 ps. Each liquid was relaxed as it stood, and also cooled from 1875 to 500 K at 43 K/ps and then relaxed.

To melt it, the crystal was expanded and heated in steps. The slowest element's mean square displacement in each step, as the median of the five, and then in each held liquid over its second half:
```
1200 K  1.07 Å²
1600 K  0.36 Å²
2000 K  1.81 Å²
2500 K  5.97 Å²
in the liquids: 13.3 13.7 12.2 15.6 13.7 Å²
```

Energies in meV/atom at 0 K. Strongest Bragg peak (S1 has 1.00; above 0.5 not counted as a glass).
```
melt  quench   E - E(S1)  V/V(S1)  Bragg peak
   1  at once     +186.5     1.03        0.26
   2  at once     +196.6     1.04        0.17
   3  at once     +200.5     1.05        0.19
   4  at once     +195.6     1.04        0.19
   5  at once     +208.7     1.04        0.36
   1  cooled      +114.5     1.02        0.93  crystallised, left out
   2  cooled      +167.0     1.03        0.48
   3  cooled      +167.1     1.03        0.42
   4  cooled      +177.7     1.03        0.22
   5  cooled      +191.7     1.03        0.23
at once: 5 glasses, lowest +186.5, mean +197.6, standard deviation 8.1
cooled: 4 glasses, lowest +167.0, mean +175.9, standard deviation 11.7
```

The samples are small and were cooled in picoseconds, so a real amorphous film would lie lower, and the limit is an upper bound. The standard deviation is between melts, and leaves out the error of the potential. Only lattices were compared, with nothing calculated of the interface or of reactions at it. Matches in large cells often arise by chance.

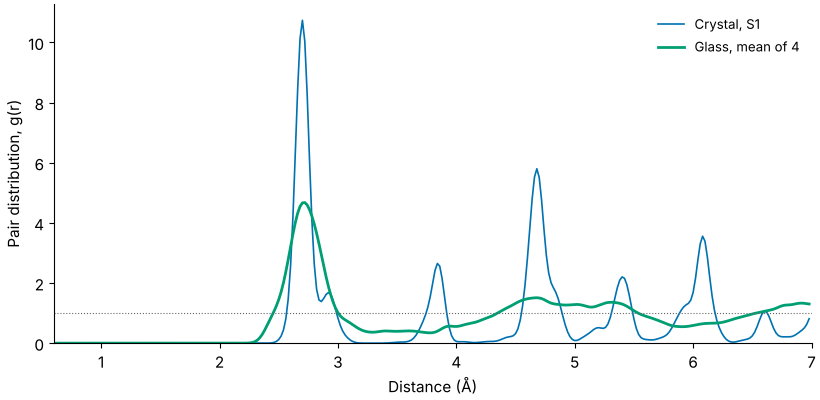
The pair distribution of all atoms in S1 and in the cooled glasses, broadened by 0.05 Å.

Each close polymorph's matches follow. Planes are indexed in the conventional cell on the first line, and a positive strain stretches the film.

```
F2-3: Pm, a b c 3.845 3.846 47.308, angles 90.0 90.1 90.0, from DFT
substrate  face        film plane  cells, film:substrate  area (Å²)  film's strains (%)
GaP        (0 0 1)     (0 0 1)                       1:1       14.8  +0.01 +0.01
Si         (0 0 1)     (0 0 1)                       1:1       14.8  -0.07 -0.07
CaF2       (0 0 1)     (0 0 1)                       1:1       14.6  -0.47 -0.47
SrTiO3     (0 0 1)     (0 0 1)                       1:1       15.2  +1.34 +1.34
NaCl       (0 0 1)     (0 0 1)                       1:1       15.4  +2.08 +2.07
LaAlO3     (0 1 -1 2)  (0 0 1)                       2:1       28.6  -1.60 -1.77
substrates that match: 6 of 29
```

```
S1: I4mm, a b c 3.849 3.849 94.179, angles 90.0 90.0 90.0, from the learned potential, unrelaxed in DFT, at this ordering's positions with shared sites taken as one
substrate  face        film plane  cells, film:substrate  area (Å²)  film's strains (%)
GaP        (0 0 1)     (0 0 1)                       1:1       14.8  -0.08 -0.08
Si         (0 0 1)     (0 0 1)                       1:1       14.8  -0.16 -0.16
CaF2       (0 0 1)     (0 0 1)                       1:1       14.6  -0.56 -0.56
SrTiO3     (0 0 1)     (0 0 1)                       1:1       15.2  +1.25 +1.25
NaCl       (0 0 1)     (0 0 1)                       1:1       15.4  +1.98 +1.98
LaAlO3     (0 1 -1 2)  (0 0 1)                       2:1       28.6  -1.69 -1.85
substrates that match: 6 of 29
```

```
F2-1: I4mm, a b c 3.849 3.849 94.182, angles 90.0 90.0 90.0, from the learned potential, unrelaxed in DFT
substrate  face        film plane  cells, film:substrate  area (Å²)  film's strains (%)
GaP        (0 0 1)     (0 0 1)                       1:1       14.8  -0.08 -0.08
Si         (0 0 1)     (0 0 1)                       1:1       14.8  -0.16 -0.16
CaF2       (0 0 1)     (0 0 1)                       1:1       14.6  -0.56 -0.56
SrTiO3     (0 0 1)     (0 0 1)                       1:1       15.2  +1.25 +1.25
NaCl       (0 0 1)     (0 0 1)                       1:1       15.4  +1.98 +1.98
LaAlO3     (0 1 -1 2)  (0 0 1)                       2:1       28.6  -1.69 -1.85
substrates that match: 6 of 29
```

```
F2: Amm2, a b c 3.851 3.848 96.129, angles 90.0 90.0 90.0, from DFT, at this ordering's positions with shared sites taken as one
substrate  face        film plane  cells, film:substrate  area (Å²)  film's strains (%)
GaP        (0 0 1)     (0 0 1)                       1:1       14.8  -0.05 -0.12
Si         (0 0 1)     (0 0 1)                       1:1       14.8  -0.13 -0.20
CaF2       (0 0 1)     (0 0 1)                       1:1       14.6  -0.53 -0.60
SrTiO3     (0 0 1)     (0 0 1)                       1:1       15.2  +1.28 +1.21
NaCl       (0 0 1)     (0 0 1)                       1:1       15.4  +2.01 +1.94
LaAlO3     (0 1 -1 2)  (0 0 1)                       2:1       28.6  -1.69 -1.87
substrates that match: 6 of 29
```

Those substrates' conventional cells, in Å, as relaxed in r²SCAN+rVV10:
```
GaP      F-43m     5.439 5.439 5.439
Si       Fd-3m     5.434 5.434 5.434
CaF2     Fm-3m     5.413 5.413 5.413
SrTiO3   Pm-3m     3.897 3.897 3.897
NaCl     Fm-3m     5.551 5.551 5.551
LaAlO3   R-3c      5.351 5.351 13.075
```
